# Inelastic neutron scattering: ZnSb12O19, polymorph F3

The nominal charges in ZnSb12O19 are Zn +2, Sb +3 and O -2.

The phonons here are calculated in the learned interatomic potential that was used for the structure search.

A neutron that creates a phonon loses that phonon's energy, so the scattering at each momentum transfer Q maps the spectrum. For one mode of angular frequency ω and eigenvector e, the strength is |Σ b·exp(−Q·U·Q/2)·(Q·e)/√m|²·(n + 1)·ħ/(2ω). Σ runs over the primitive cell's N atoms, b is the natural element's coherent scattering length in pymatgen's table, U the atom's mean square displacement, m its mass and n the mode's occupation. The dynamical matrix is taken at Q with the atoms' positions in its phases, so e already holds the phase factor through which the atoms interfere. S(Q, E) is the sum of the strengths in an energy bin, averaged over the directions of Q, and divided by N and by the bin's width. Modes under 0.1 THz are left out.

Polymorph F3's values are those of ordering F3-1 (P1, 64 atoms) alone. It stands for 100% of the weight at 300 K, which is its own and that of any other orderings that weren't calculated and are assigned to it. It is periodic, so disorder among the sites isn't included.

## Polymorph F3

The phonons are the learned potential's, from a supercell of 2368 atoms. In each of 40 shells of Q, 0.25 1/Å thick, 100 vectors were drawn at random. The table gives S(Q, E) in thousandths of fm² per meV and atom, averaged over ranges of Q in 1/Å. Empty rows are skipped. Below the optical modes the scattering comes from few of the vectors, and is the least sure. Warming fills the low modes, but its thermal factor also weakens every one-phonon line, so the warm spectrum can lie under the cold one at high energies.

| Energy (meV) | 20 K, Q 0 to 2 | 20 K, Q 2 to 4 | 20 K, Q 4 to 6 | 20 K, Q 6 to 8 | 20 K, Q 8 to 10 | 300 K, Q 2 to 10 |
| --- | --- | --- | --- | --- | --- | --- |
| 0.0 to 2.6 | 0.8 | 4.9 | 11.9 | 73.8 | 43.8 | 215.1 |
| 2.6 to 5.2 | 2.7 | 27.9 | 69.3 | 141.0 | 179.6 | 386.4 |
| 5.2 to 7.7 | 3.0 | 28.6 | 68.1 | 149.5 | 191.7 | 284.0 |
| 7.7 to 10.3 | 2.9 | 28.5 | 69.4 | 137.8 | 188.1 | 204.6 |
| 10.3 to 12.9 | 2.8 | 25.9 | 63.4 | 123.9 | 167.8 | 145.7 |
| 12.9 to 15.5 | 2.4 | 22.3 | 55.3 | 108.1 | 144.4 | 109.7 |
| 15.5 to 18.0 | 1.9 | 17.6 | 43.2 | 80.5 | 111.5 | 74.2 |
| 18.0 to 20.6 | 1.8 | 15.4 | 38.3 | 73.6 | 101.6 | 62.0 |
| 20.6 to 23.2 | 1.6 | 14.8 | 36.5 | 67.6 | 94.3 | 52.8 |
| 23.2 to 25.8 | 1.9 | 15.6 | 38.5 | 68.8 | 97.0 | 50.0 |
| 25.8 to 28.4 | 1.4 | 12.7 | 31.6 | 55.5 | 79.2 | 38.4 |
| 28.4 to 30.9 | 1.4 | 11.0 | 27.3 | 48.5 | 68.9 | 31.9 |
| 30.9 to 33.5 | 1.4 | 10.4 | 26.5 | 47.3 | 65.7 | 28.9 |
| 33.5 to 36.1 | 1.3 | 8.9 | 21.9 | 38.6 | 54.4 | 22.7 |
| 36.1 to 38.7 | 1.0 | 6.9 | 17.0 | 28.2 | 40.4 | 16.4 |
| 38.7 to 41.3 | 0.9 | 5.9 | 13.5 | 24.9 | 36.2 | 14.8 |
| 41.3 to 43.8 | 0.7 | 5.1 | 12.6 | 20.8 | 32.2 | 13.1 |
| 43.8 to 46.4 | 0.7 | 4.8 | 12.0 | 20.8 | 30.5 | 12.5 |
| 46.4 to 49.0 | 0.8 | 5.7 | 14.6 | 25.9 | 40.3 | 15.6 |
| 49.0 to 51.6 | 1.1 | 7.8 | 19.1 | 32.2 | 50.1 | 19.4 |
| 51.6 to 54.1 | 0.9 | 6.7 | 17.1 | 28.4 | 45.2 | 16.8 |
| 54.1 to 56.7 | 0.8 | 5.9 | 15.0 | 25.1 | 39.2 | 14.6 |
| 56.7 to 59.3 | 0.7 | 5.3 | 13.4 | 23.6 | 35.8 | 13.6 |
| 59.3 to 61.9 | 0.7 | 5.8 | 14.9 | 24.9 | 37.8 | 14.5 |
| 61.9 to 64.5 | 0.3 | 2.8 | 7.3 | 12.2 | 18.4 | 7.0 |
| 64.5 to 67.0 | 0.3 | 2.8 | 7.8 | 12.6 | 18.6 | 6.9 |
| 67.0 to 69.6 | 0.3 | 2.0 | 5.0 | 8.8 | 13.7 | 5.0 |
| 69.6 to 72.2 | 0.3 | 2.2 | 6.1 | 10.2 | 15.9 | 5.8 |
| 72.2 to 74.8 | 0.4 | 3.1 | 8.1 | 14.5 | 21.9 | 7.9 |
| 74.8 to 77.4 | 0.8 | 4.7 | 13.2 | 22.7 | 33.4 | 12.1 |
| 77.4 to 79.9 | 0.4 | 2.6 | 7.3 | 12.4 | 19.2 | 6.8 |
| 79.9 to 82.5 | 0.7 | 3.8 | 10.5 | 18.4 | 27.1 | 9.8 |
| 82.5 to 85.1 | 0.6 | 3.2 | 8.4 | 14.8 | 22.7 | 7.9 |
| 85.1 to 87.7 | 0.7 | 3.0 | 8.2 | 14.4 | 21.3 | 7.6 |
| 87.7 to 90.2 | 0.7 | 2.9 | 7.6 | 13.3 | 20.1 | 7.1 |
| 90.2 to 92.8 | 0.6 | 2.4 | 6.7 | 12.0 | 17.9 | 6.2 |
| 92.8 to 95.4 | 0.4 | 1.5 | 4.1 | 6.5 | 10.1 | 3.6 |
| 95.4 to 98.0 | 0.6 | 2.1 | 5.7 | 10.0 | 15.0 | 5.1 |
| 98.0 to 100.6 | 0.2 | 0.9 | 2.3 | 4.0 | 6.0 | 1.9 |

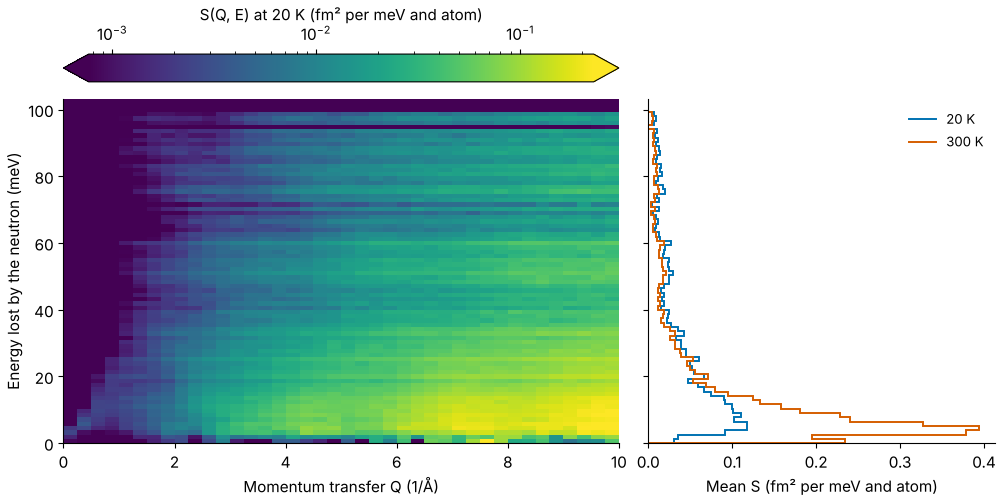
The coherent one-phonon scattering by a powder of F3 at 20 K (left, on a logarithmic scale), and its mean over Q from 2 to 10 1/Å at two temperatures (right). The speckle comes from sampling 100 vectors in each shell of Q.

These are the peaks of the mean spectrum at 20 K. A peak is a bin, 1.29 meV wide, that stands over three combined standard errors above the dip between it and any higher one. The search starts after the first bin that lies wholly above 0.1 THz, and at most the ten highest are listed.

| Energy (meV) | THz | S (fm² per meV and atom) | Standard error of S over ten batches of directions |
| --- | --- | --- | --- |
| 4.5 | 1.09 | 0.1175 | ±0.0025 |
| 8.4 | 2.03 | 0.1110 | ±0.0011 |
| 20.0 | 4.83 | 0.0666 | ±0.0004 |
| 25.1 | 6.08 | 0.0598 | ±0.0008 |
| 32.9 | 7.95 | 0.0422 | ±0.0005 |
| 39.3 | 9.51 | 0.0246 | ±0.0003 |
| 41.9 | 10.13 | 0.0193 | ±0.0004 |
| 50.9 | 12.31 | 0.0300 | ±0.0004 |
| 59.9 | 14.50 | 0.0272 | ±0.0003 |
| 75.4 | 18.24 | 0.0200 | ±0.0002 |

## Limits

The bars cover the sampling alone. Incoherent scattering, absorption, scattering by several phonons and the modes' widths are left out, as is which Q and E an instrument can reach. With the force constants interpolated between the supercell's own wave vectors, F3 has imaginary modes down to 0.13i THz, which are left out of any sum that meets them. At q = (−1/14, −1/14, 1/14) in the conventional cell's reciprocal axes, interpolation gives 0.13i THz, and a supercell that holds that wave vector gives 0.31 THz. So that mode is an artefact of the interpolation. No separate long-range electric term is added to the phonons, so the splitting of longitudinal from transverse optical modes is missing at Γ and rough near it.
